# Inelastic neutron scattering: BaSrHgPbO4, polymorph F1

The nominal charges in BaSrHgPbO4 are Ba +2, Sr +2, Hg +2, Pb +2 and O -2.

The phonons here are calculated in the learned interatomic potential that was used for the structure search.

A neutron that creates a phonon loses that phonon's energy, so the scattering at each momentum transfer Q maps the spectrum. For one mode of angular frequency ω and eigenvector e, the strength is |Σ b·exp(−Q·U·Q/2)·(Q·e)/√m|²·(n + 1)·ħ/(2ω). Σ runs over the primitive cell's N atoms, b is the natural element's coherent scattering length in pymatgen's table, U the atom's mean square displacement, m its mass and n the mode's occupation. The dynamical matrix is taken at Q with the atoms' positions in its phases, so e already holds the phase factor through which the atoms interfere. S(Q, E) is the sum of the strengths in an energy bin, averaged over the directions of Q, and divided by N and by the bin's width. Modes under 0.1 THz are left out.

Polymorph F1's values are those of ordering F1-1 (Cm, 8 atoms) alone. It stands for 99% of the weight at 300 K, which is its own and that of any other orderings that weren't calculated and are assigned to it. It is periodic, so disorder among the sites isn't included.

## Polymorph F1

The phonons are the learned potential's, from a supercell of 1720 atoms. In each of 40 shells of Q, 0.25 1/Å thick, 100 vectors were drawn at random. The table gives S(Q, E) in thousandths of fm² per meV and atom, averaged over ranges of Q in 1/Å. Empty rows are skipped. Below the optical modes the scattering comes from few of the vectors, and is the least sure. Warming fills the low modes, but its thermal factor also weakens every one-phonon line, so the warm spectrum can lie under the cold one at high energies.

| Energy (meV) | 20 K, Q 0 to 2 | 20 K, Q 2 to 4 | 20 K, Q 4 to 6 | 20 K, Q 6 to 8 | 20 K, Q 8 to 10 | 300 K, Q 2 to 10 |
| --- | --- | --- | --- | --- | --- | --- |
| 0.0 to 2.2 | 0.4 | 15.1 | 28.0 | 76.4 | 91.8 | 373.6 |
| 2.2 to 4.3 | 1.9 | 30.6 | 61.7 | 90.6 | 207.8 | 426.6 |
| 4.3 to 6.5 | 8.2 | 79.3 | 179.2 | 337.3 | 536.7 | 845.3 |
| 6.5 to 8.6 | 12.3 | 95.9 | 227.1 | 416.5 | 668.2 | 838.2 |
| 8.6 to 10.8 | 3.6 | 48.1 | 102.6 | 212.4 | 320.1 | 346.8 |
| 10.8 to 12.9 | 1.8 | 24.2 | 56.8 | 109.2 | 159.4 | 155.9 |
| 12.9 to 15.1 | 1.3 | 16.7 | 37.3 | 70.8 | 106.4 | 88.7 |
| 15.1 to 17.2 | 1.6 | 17.4 | 40.4 | 78.6 | 108.0 | 87.8 |
| 17.2 to 19.4 | 0.9 | 7.3 | 19.9 | 39.4 | 48.2 | 38.0 |
| 19.4 to 21.5 | 1.6 | 12.1 | 33.3 | 60.9 | 89.2 | 60.3 |
| 21.5 to 23.7 | 0.2 | 1.7 | 3.5 | 7.2 | 10.2 | 6.8 |
| 25.8 to 28.0 | 2.5 | 16.2 | 40.8 | 65.9 | 108.6 | 54.5 |
| 28.0 to 30.1 | 5.1 | 33.1 | 82.6 | 159.3 | 215.1 | 113.0 |
| 30.1 to 32.3 | 3.7 | 23.6 | 59.8 | 109.2 | 153.0 | 77.1 |
| 32.3 to 34.4 | 2.8 | 18.7 | 47.1 | 87.4 | 117.2 | 59.7 |
| 34.4 to 36.6 | 5.4 | 36.2 | 96.6 | 159.0 | 244.4 | 115.2 |
| 36.6 to 38.7 | 1.6 | 10.5 | 27.4 | 43.0 | 61.0 | 29.8 |
| 38.7 to 40.9 | 2.2 | 11.4 | 34.8 | 64.0 | 84.1 | 38.8 |
| 40.9 to 43.0 | 0.6 | 4.6 | 12.3 | 20.7 | 26.6 | 12.7 |
| 43.0 to 45.2 | 1.6 | 8.8 | 25.0 | 40.6 | 67.1 | 27.0 |
| 45.2 to 47.3 | 1.8 | 9.8 | 27.7 | 45.9 | 63.0 | 28.7 |
| 47.3 to 49.5 | 1.2 | 6.9 | 17.2 | 30.4 | 45.8 | 18.9 |
| 49.5 to 51.6 | 0.2 | 0.6 | 2.3 | 4.7 | 3.2 | 2.0 |
| 51.6 to 53.8 | 0.0 | 0.1 | 0.2 | 0.8 | 0.2 | 0.3 |
| 64.5 to 66.7 | 1.4 | 8.0 | 21.4 | 36.1 | 58.7 | 23.4 |
| 66.7 to 68.8 | 0.4 | 3.1 | 8.2 | 14.9 | 18.9 | 8.5 |
| 68.8 to 71.0 | 0.2 | 0.9 | 3.2 | 7.7 | 9.6 | 3.9 |
| 71.0 to 73.1 | 1.3 | 7.7 | 19.9 | 38.0 | 61.2 | 22.8 |
| 73.1 to 75.3 | 0.2 | 1.4 | 3.0 | 5.3 | 7.8 | 3.2 |
| 75.3 to 77.4 | 0.7 | 3.6 | 10.2 | 18.0 | 26.4 | 10.4 |
| 77.4 to 79.6 | 0.7 | 4.1 | 10.4 | 18.2 | 32.1 | 11.5 |
| 79.6 to 81.7 | 0.3 | 1.3 | 3.7 | 5.3 | 8.9 | 3.4 |
| 81.7 to 83.9 | 0.0 | 0.1 | 0.5 | 0.2 | 0.4 | 0.2 |

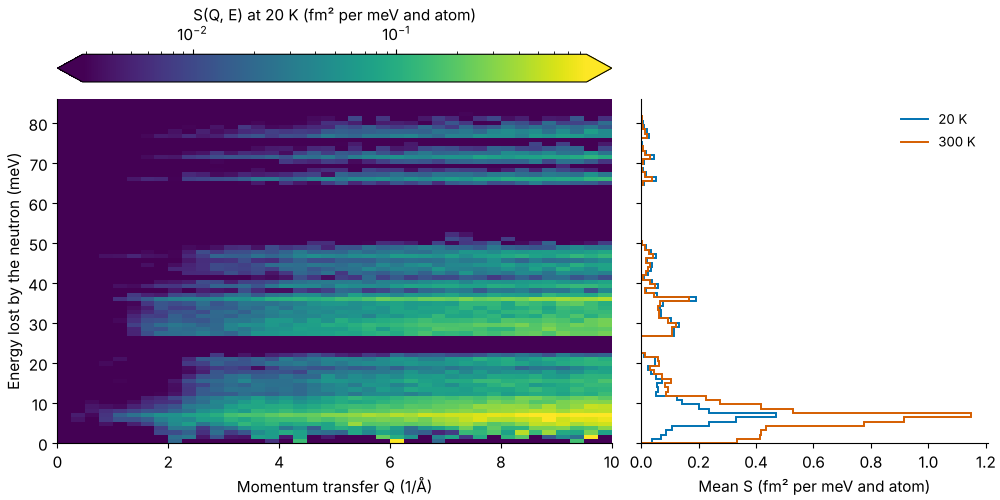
The coherent one-phonon scattering by a powder of F1 at 20 K (left, on a logarithmic scale), and its mean over Q from 2 to 10 1/Å at two temperatures (right). The speckle comes from sampling 100 vectors in each shell of Q.

These are the peaks of the mean spectrum at 20 K. A peak is a bin, 1.08 meV wide, that stands over three combined standard errors above the dip between it and any higher one. The search starts after the first bin that lies wholly above 0.1 THz, and at most the ten highest are listed.

| Energy (meV) | THz | S (fm² per meV and atom) | Standard error of S over ten batches of directions |
| --- | --- | --- | --- |
| 7.0 | 1.69 | 0.4687 | ±0.0090 |
| 15.6 | 3.77 | 0.0714 | ±0.0028 |
| 19.9 | 4.81 | 0.0494 | ±0.0017 |
| 29.6 | 7.15 | 0.1323 | ±0.0045 |
| 36.0 | 8.71 | 0.1924 | ±0.0033 |
| 39.3 | 9.49 | 0.0603 | ±0.0025 |
| 44.6 | 10.79 | 0.0380 | ±0.0025 |
| 46.8 | 11.31 | 0.0531 | ±0.0022 |
| 66.1 | 15.99 | 0.0519 | ±0.0017 |
| 71.5 | 17.29 | 0.0451 | ±0.0019 |

## Limits

The bars cover the sampling alone. Incoherent scattering, absorption, scattering by several phonons and the modes' widths are left out, as is which Q and E an instrument can reach. With the force constants interpolated between the supercell's own wave vectors, F1 has imaginary modes down to 0.46i THz, which are left out of any sum that meets them. At q = (0, 0, 1/8) in the conventional cell's reciprocal axes, interpolation gives 0.46i THz, and a supercell that holds that wave vector gives 0.36 THz. So that mode is an artefact of the interpolation. False softness tends to overstate the atoms' thermal motion, and makes other values that hang on the lowest modes less sure. No separate long-range electric term is added to the phonons, so the splitting of longitudinal from transverse optical modes is missing at Γ and rough near it. Neutrons are strongly absorbed by natural Hg, and that absorption is left out.
